# Absorption with the atoms in motion: K3CrB2O6, polymorph S2

The nominal charges in K3CrB2O6 are K +1, Cr +3, B +3 and O -2.

## Absorption with the atoms in motion, of K3CrB2O6 in polymorph S2

Structure: S2 (Cc), 24 atoms
Spins: parallel (Cr↑, Cr↑), held fully ordered at every temperature; U − J: Cr 2.2 eV, from the calculation of the Hubbard U

Displacing a supercell's atoms lets light drive transitions that the static crystal forbids, by momentum or by symmetry, and it shifts and smears the allowed ones. So the independent-particle spectrum of the main supercell of 72 atoms, from the calculation of the gap against temperature, is compared at rest and as displaced for 300 K. Each is VASP's, in r²SCAN+rVV10+U at the held density, on a 3×3×3 mesh of 14 distinct wave vectors, with Gaussians of 0.1 eV. It is used up to 8.32 eV, within which the empty bands cover every transition. The density comes from one wave vector and the mesh need not have the crystal's symmetry, so directions that should be alike can differ a little.

### At rest

The least gap on the mesh is 4.3207 eV. VASP printed these diagonal components:

```
  frequency dependent IMAGINARY DIELECTRIC FUNCTION (independent particle, no local field effects) density-density
     E(ev)      X         Y         Z
    3.000000    0.000000    0.000000    0.000000
    3.100000    0.000000    0.000000    0.000000
    3.200000    0.000000    0.000000    0.000000
    3.300000    0.000000    0.000000    0.000000
    3.400000    0.000000    0.000000    0.000000
    3.500000    0.000000    0.000000    0.000000
    3.600000    0.000000    0.000000    0.000000
    3.700000    0.000000    0.000000    0.000000
    3.800000    0.000000    0.000000    0.000000
    3.900000    0.000000    0.000000    0.000000
    4.000000    0.000000    0.000000    0.000000
    4.100000    0.000007    0.000277    0.000016
    4.200000    0.000955    0.025247    0.002404
    4.300000    0.024380    0.393036    0.065055
    4.400000    0.126255    1.239497    0.339068
    4.500000    0.171883    1.331755    0.416941
    4.600000    0.197689    1.326304    0.246090
    4.700000    0.301138    1.313234    0.270744
    4.800000    0.282148    1.099686    0.334164
    4.900000    0.219250    0.906220    0.371042
    5.000000    0.124891    0.593898    0.290816
    5.100000    0.046588    0.679195    0.290061
    5.200000    0.094983    1.659278    0.902019
    5.300000    0.147933    2.120663    1.135682
    5.400000    0.182556    1.775621    0.899311
    5.500000    0.334095    1.300405    0.771082
    5.600000    0.549311    1.192438    0.678044
    5.700000    0.661798    1.404005    0.811646
    5.800000    0.798583    1.909022    0.968705
    5.900000    1.170983    2.975106    1.084460
    6.000000    1.559042    3.179818    1.117071
    6.100000    1.607969    2.437371    1.173157
    6.200000    1.287376    1.898652    1.344608
    6.300000    1.195550    1.810433    1.824954
    6.400000    1.190549    2.361012    2.135392
    6.500000    1.299364    2.627154    2.458145
    6.600000    1.600421    2.763363    2.677522
    6.700000    1.699902    2.852141    2.679731
    6.800000    1.699656    2.927358    2.447598
    6.900000    1.804335    3.010449    2.079881
    7.000000    1.780825    3.142385    1.670552
    7.100000    1.836412    3.071799    1.655601
    7.200000    1.871079    3.172472    1.639138
    7.300000    1.802907    3.064395    1.577499
    7.400000    1.897553    2.829346    1.497604
    7.500000    1.984205    2.490418    1.447202
    7.600000    1.950698    1.880438    1.438178
    7.700000    2.051228    1.431060    1.633036
    7.800000    2.344789    1.213788    1.798361
    7.900000    2.291887    1.129622    1.755335
    8.000000    1.998439    1.008724    1.673523
    8.100000    1.884985    1.015813    1.583014
    8.200000    1.797781    1.144911    1.468856
    8.300000    1.874972    1.137837    1.484641
```

### At 300 K, pattern 1, forward

The least gap on the mesh is 3.5151 eV. VASP printed these diagonal components:

```
  frequency dependent IMAGINARY DIELECTRIC FUNCTION (independent particle, no local field effects) density-density
     E(ev)      X         Y         Z
    3.000000    0.000000    0.000000    0.000000
    3.100000    0.000000    0.000000    0.000000
    3.200000    0.000000    0.000000    0.000000
    3.300000    0.000005    0.000006    0.000014
    3.400000    0.000206    0.000236    0.000543
    3.500000    0.001249    0.003336    0.003780
    3.600000    0.003684    0.050463    0.022775
    3.700000    0.012659    0.183148    0.080481
    3.800000    0.016799    0.192767    0.079252
    3.900000    0.023430    0.289801    0.111851
    4.000000    0.054565    0.509080    0.179323
    4.100000    0.103822    0.782818    0.209797
    4.200000    0.149559    0.826810    0.253015
    4.300000    0.155671    0.660580    0.268851
    4.400000    0.190329    0.695314    0.265144
    4.500000    0.267732    0.962937    0.329683
    4.600000    0.211065    1.001609    0.370111
    4.700000    0.181330    1.069325    0.361320
    4.800000    0.189305    1.226107    0.412323
    4.900000    0.179313    1.019274    0.460810
    5.000000    0.211408    1.050406    0.522408
    5.100000    0.269762    1.280771    0.593222
    5.200000    0.316615    1.246726    0.618998
    5.300000    0.408778    1.246375    0.689771
    5.400000    0.527593    1.448222    0.803654
    5.500000    0.640257    1.769017    0.944183
    5.600000    0.719469    2.029693    1.068128
    5.700000    0.804868    2.242841    1.103332
    5.800000    1.034454    2.422097    1.234937
    5.900000    1.335225    2.486403    1.508341
    6.000000    1.441144    2.313769    1.661306
    6.100000    1.348173    2.139789    1.632537
    6.200000    1.295370    2.335024    1.607511
    6.300000    1.342194    2.407349    1.712557
    6.400000    1.579236    2.389171    1.808256
    6.500000    1.762295    2.476235    1.901498
    6.600000    1.722954    2.706002    2.010696
    6.700000    1.694190    3.051671    2.042807
    6.800000    1.798680    3.097168    2.004819
    6.900000    1.872148    3.131925    1.916583
    7.000000    1.860425    3.052837    1.787815
    7.100000    1.823857    2.757195    1.744887
    7.200000    1.901502    2.473525    1.745902
    7.300000    2.062585    2.347640    1.730711
    7.400000    2.158050    2.219834    1.614339
    7.500000    2.198816    2.036503    1.521776
    7.600000    2.163870    1.746640    1.464117
    7.700000    2.097551    1.546354    1.479167
    7.800000    1.987139    1.441171    1.532309
    7.900000    1.893670    1.410403    1.501657
    8.000000    1.888874    1.400129    1.467508
    8.100000    1.884396    1.348215    1.507184
    8.200000    1.859711    1.327840    1.514607
    8.300000    1.819177    1.373771    1.532286
```

### At 300 K, pattern 1, reversed

The least gap on the mesh is 3.3508 eV. VASP printed these diagonal components:

```
  frequency dependent IMAGINARY DIELECTRIC FUNCTION (independent particle, no local field effects) density-density
     E(ev)      X         Y         Z
    3.000000    0.000000    0.000000    0.000000
    3.100000    0.000001    0.000012    0.000005
    3.200000    0.000069    0.000786    0.000325
    3.300000    0.000622    0.007145    0.002924
    3.400000    0.001031    0.011424    0.004375
    3.500000    0.003397    0.064505    0.019236
    3.600000    0.016430    0.306774    0.090785
    3.700000    0.021098    0.324865    0.093047
    3.800000    0.014582    0.194273    0.065898
    3.900000    0.032059    0.355362    0.119525
    4.000000    0.057515    0.645073    0.189364
    4.100000    0.068338    0.618727    0.160638
    4.200000    0.100008    0.651872    0.182913
    4.300000    0.108257    0.525503    0.167262
    4.400000    0.134910    0.593739    0.138584
    4.500000    0.154977    0.781647    0.186272
    4.600000    0.166256    0.946066    0.302752
    4.700000    0.168655    0.915029    0.382486
    4.800000    0.204238    1.031301    0.411013
    4.900000    0.198427    1.207646    0.450570
    5.000000    0.185234    1.213619    0.514246
    5.100000    0.201704    1.148908    0.587556
    5.200000    0.249395    1.178884    0.590388
    5.300000    0.343900    1.446002    0.655941
    5.400000    0.424768    1.544823    0.768872
    5.500000    0.517531    1.620759    1.020659
    5.600000    0.642402    1.807574    1.194630
    5.700000    0.745806    1.940262    1.180966
    5.800000    0.926725    1.962999    1.106205
    5.900000    1.061805    2.089104    1.134068
    6.000000    1.040310    2.250572    1.287454
    6.100000    1.042116    2.371138    1.507488
    6.200000    1.152134    2.497819    1.771377
    6.300000    1.377867    2.707912    1.945455
    6.400000    1.577906    2.769237    1.978484
    6.500000    1.564596    2.716671    2.010995
    6.600000    1.544862    2.604152    2.072159
    6.700000    1.560313    2.561044    2.072698
    6.800000    1.629820    2.630204    2.143348
    6.900000    1.739409    2.675896    2.130930
    7.000000    1.885332    2.731146    2.037566
    7.100000    1.976727    2.799838    2.041189
    7.200000    1.928888    2.818577    2.094794
    7.300000    1.856270    2.713678    1.983370
    7.400000    1.850580    2.555675    1.865272
    7.500000    1.913493    2.348889    1.766309
    7.600000    2.006205    2.093367    1.655962
    7.700000    1.983459    1.768779    1.610724
    7.800000    1.919411    1.592340    1.621692
    7.900000    1.927342    1.490729    1.603222
    8.000000    1.932842    1.409139    1.596631
    8.100000    1.943093    1.377725    1.648861
    8.200000    1.988191    1.357263    1.682169
    8.300000    2.015349    1.355454    1.669530
```

### At 300 K, pattern 2, forward

The least gap on the mesh is 3.0744 eV. VASP printed these diagonal components:

```
  frequency dependent IMAGINARY DIELECTRIC FUNCTION (independent particle, no local field effects) density-density
     E(ev)      X         Y         Z
    3.000000    0.000215    0.000160    0.000065
    3.100000    0.000423    0.000316    0.000133
    3.200000    0.000223    0.000678    0.000302
    3.300000    0.000729    0.003906    0.001434
    3.400000    0.002265    0.013499    0.005732
    3.500000    0.005632    0.062061    0.021359
    3.600000    0.008269    0.102533    0.034142
    3.700000    0.013406    0.120447    0.043443
    3.800000    0.026797    0.242461    0.073396
    3.900000    0.028716    0.382258    0.130499
    4.000000    0.044626    0.530725    0.216410
    4.100000    0.071127    0.556307    0.238759
    4.200000    0.092165    0.673730    0.235065
    4.300000    0.124340    0.772110    0.260349
    4.400000    0.144706    0.731278    0.330256
    4.500000    0.186107    0.776411    0.322654
    4.600000    0.194217    0.949851    0.376709
    4.700000    0.200051    1.192599    0.527126
    4.800000    0.244273    1.382669    0.598762
    4.900000    0.240773    1.394016    0.665548
    5.000000    0.228331    1.421697    0.630473
    5.100000    0.306188    1.573995    0.642088
    5.200000    0.462716    1.753223    0.788159
    5.300000    0.561300    1.653560    0.887061
    5.400000    0.547275    1.512994    0.868088
    5.500000    0.623372    1.438584    0.801635
    5.600000    0.807191    1.626504    0.846329
    5.700000    0.985544    1.863655    0.985523
    5.800000    1.085105    2.116340    1.033340
    5.900000    1.127848    2.277179    1.106152
    6.000000    1.176220    2.333525    1.302505
    6.100000    1.207328    2.339446    1.563724
    6.200000    1.252163    2.365320    1.851482
    6.300000    1.297012    2.526847    1.908348
    6.400000    1.411325    2.734503    1.919725
    6.500000    1.447756    2.733986    1.941065
    6.600000    1.515228    2.702104    2.000130
    6.700000    1.599728    2.708615    2.143484
    6.800000    1.654411    2.680599    2.142855
    6.900000    1.714912    2.671358    1.950288
    7.000000    1.763334    2.572471    1.871866
    7.100000    1.878923    2.580846    1.817438
    7.200000    1.972103    2.561905    1.730526
    7.300000    1.992715    2.390254    1.673608
    7.400000    1.948919    2.151890    1.638391
    7.500000    1.932942    1.975780    1.550085
    7.600000    1.894650    1.788222    1.435838
    7.700000    1.885138    1.611251    1.399631
    7.800000    1.889840    1.495958    1.392017
    7.900000    1.843823    1.376697    1.460235
    8.000000    1.796755    1.305422    1.524648
    8.100000    1.776895    1.229547    1.555397
    8.200000    1.838070    1.216133    1.622769
    8.300000    1.915580    1.277229    1.665128
```

### At 300 K, pattern 2, reversed

The least gap on the mesh is 3.3516 eV. VASP printed these diagonal components:

```
  frequency dependent IMAGINARY DIELECTRIC FUNCTION (independent particle, no local field effects) density-density
     E(ev)      X         Y         Z
    3.000000    0.000000    0.000000    0.000000
    3.100000    0.000000    0.000001    0.000000
    3.200000    0.000030    0.000045    0.000018
    3.300000    0.000359    0.000548    0.000201
    3.400000    0.000970    0.001491    0.000537
    3.500000    0.001148    0.002192    0.001265
    3.600000    0.001564    0.004852    0.003190
    3.700000    0.003069    0.009949    0.004147
    3.800000    0.006819    0.035690    0.014286
    3.900000    0.020655    0.202243    0.065471
    4.000000    0.045809    0.485321    0.163798
    4.100000    0.063844    0.420445    0.168742
    4.200000    0.084931    0.339068    0.160589
    4.300000    0.087963    0.409300    0.246459
    4.400000    0.126849    0.673138    0.329060
    4.500000    0.152177    0.905324    0.331593
    4.600000    0.177077    0.936390    0.310078
    4.700000    0.242285    0.930462    0.319994
    4.800000    0.211345    0.946181    0.410303
    4.900000    0.200281    0.941998    0.430520
    5.000000    0.206660    0.822116    0.431159
    5.100000    0.208164    0.923778    0.534505
    5.200000    0.230215    1.024661    0.696426
    5.300000    0.249095    1.142560    0.704083
    5.400000    0.289075    1.281042    0.731929
    5.500000    0.404862    1.672419    0.813317
    5.600000    0.540833    2.195714    0.986251
    5.700000    0.605369    2.164450    1.067442
    5.800000    0.722019    1.712259    1.120495
    5.900000    0.991137    1.640713    1.277924
    6.000000    1.228683    1.970886    1.425095
    6.100000    1.302982    2.224140    1.602841
    6.200000    1.382796    2.410814    1.757753
    6.300000    1.485170    2.621227    1.944773
    6.400000    1.523876    2.735591    2.036322
    6.500000    1.575893    2.855598    2.027571
    6.600000    1.657843    2.887681    2.064570
    6.700000    1.763598    2.861157    2.132218
    6.800000    1.824432    2.947160    2.108448
    6.900000    1.847585    3.035015    2.036331
    7.000000    1.966530    3.082462    1.993955
    7.100000    2.110085    3.033887    1.979780
    7.200000    2.008467    2.792140    1.949438
    7.300000    1.926769    2.672836    1.911779
    7.400000    1.881492    2.526201    1.779427
    7.500000    1.902052    2.337645    1.701192
    7.600000    2.007427    2.118040    1.699477
    7.700000    2.024614    1.899428    1.670297
    7.800000    2.029723    1.763227    1.648712
    7.900000    2.051693    1.652623    1.611769
    8.000000    2.000007    1.527043    1.582907
    8.100000    1.986442    1.498263    1.534907
    8.200000    2.029651    1.439294    1.487154
    8.300000    2.053599    1.375018    1.490560
```

### The onset and the weight

VASP's data file has the same curves more finely. Averaged over the three directions, over steps of 0.02 eV, and over each pair of arrangements, they are:

```
E (eV), at rest, pattern 1, pattern 2
3.00 0.0000 0.0000 0.0001
3.02 0.0000 0.0000 0.0001
3.04 0.0000 0.0000 0.0001
3.06 0.0000 0.0000 0.0001
3.08 0.0000 0.0000 0.0001
3.10 0.0000 0.0000 0.0001
3.12 0.0000 0.0000 0.0001
3.14 0.0000 0.0000 0.0001
3.16 0.0000 0.0000 0.0001
3.18 0.0000 0.0001 0.0002
3.20 0.0000 0.0002 0.0002
3.22 0.0000 0.0004 0.0003
3.24 0.0000 0.0006 0.0005
3.26 0.0000 0.0009 0.0007
3.28 0.0000 0.0014 0.0009
3.30 0.0000 0.0018 0.0012
3.32 0.0000 0.0022 0.0015
3.34 0.0000 0.0025 0.0020
3.36 0.0000 0.0027 0.0025
3.38 0.0000 0.0028 0.0032
3.40 0.0000 0.0030 0.0041
3.42 0.0000 0.0034 0.0054
3.44 0.0000 0.0043 0.0072
3.46 0.0000 0.0064 0.0095
3.48 0.0000 0.0101 0.0124
3.50 0.0000 0.0161 0.0156
3.52 0.0000 0.0248 0.0189
3.54 0.0000 0.0363 0.0219
3.56 0.0000 0.0504 0.0241
3.58 0.0000 0.0660 0.0253
3.60 0.0000 0.0817 0.0257
3.62 0.0000 0.0961 0.0256
3.64 0.0000 0.1078 0.0257
3.66 0.0000 0.1156 0.0265
3.68 0.0000 0.1194 0.0287
3.70 0.0000 0.1190 0.0325
3.72 0.0000 0.1152 0.0378
3.74 0.0000 0.1091 0.0442
3.76 0.0000 0.1024 0.0513
3.78 0.0000 0.0968 0.0587
3.80 0.0000 0.0942 0.0666
3.82 0.0000 0.0959 0.0754
3.84 0.0000 0.1029 0.0861
3.86 0.0000 0.1154 0.0997
3.88 0.0000 0.1332 0.1172
3.90 0.0000 0.1555 0.1385
3.92 0.0000 0.1810 0.1629
3.94 0.0000 0.2076 0.1884
3.96 0.0000 0.2329 0.2125
3.98 0.0000 0.2549 0.2327
4.00 0.0000 0.2722 0.2474
4.02 0.0000 0.2849 0.2560
4.04 0.0000 0.2944 0.2593
4.06 0.0000 0.3029 0.2588
4.08 0.0000 0.3126 0.2562
4.10 0.0001 0.3241 0.2532
4.12 0.0003 0.3368 0.2511
4.14 0.0008 0.3488 0.2506
4.16 0.0020 0.3577 0.2525
4.18 0.0046 0.3617 0.2571
4.20 0.0098 0.3604 0.2644
4.22 0.0196 0.3543 0.2738
4.24 0.0368 0.3448 0.2845
4.26 0.0643 0.3339 0.2955
4.28 0.1054 0.3232 0.3062
4.30 0.1618 0.3146 0.3168
4.32 0.2334 0.3092 0.3279
4.34 0.3168 0.3083 0.3404
4.36 0.4060 0.3125 0.3549
4.38 0.4923 0.3221 0.3715
4.40 0.5671 0.3366 0.3892
4.42 0.6232 0.3552 0.4063
4.44 0.6566 0.3769 0.4212
4.46 0.6674 0.4003 0.4327
4.48 0.6596 0.4242 0.4405
4.50 0.6400 0.4470 0.4457
4.52 0.6163 0.4672 0.4500
4.54 0.5959 0.4830 0.4556
4.56 0.5839 0.4936 0.4640
4.58 0.5825 0.4987 0.4759
4.60 0.5904 0.4995 0.4908
4.62 0.6040 0.4981 0.5076
4.64 0.6182 0.4970 0.5248
4.66 0.6286 0.4985 0.5410
4.68 0.6321 0.5038 0.5556
4.70 0.6280 0.5132 0.5687
4.72 0.6179 0.5259 0.5811
4.74 0.6048 0.5404 0.5935
4.76 0.5917 0.5551 0.6065
4.78 0.5806 0.5683 0.6198
4.80 0.5721 0.5788 0.6321
4.82 0.5645 0.5858 0.6422
4.84 0.5555 0.5891 0.6488
4.86 0.5423 0.5894 0.6513
4.88 0.5234 0.5878 0.6498
4.90 0.4985 0.5861 0.6454
4.92 0.4688 0.5857 0.6393
4.94 0.4359 0.5880 0.6328
4.96 0.4018 0.5939 0.6273
4.98 0.3681 0.6035 0.6238
5.00 0.3368 0.6163 0.6237
5.02 0.3104 0.6314 0.6278
5.04 0.2925 0.6470 0.6371
5.06 0.2878 0.6613 0.6522
5.08 0.3020 0.6726 0.6729
5.10 0.3404 0.6801 0.6983
5.12 0.4068 0.6839 0.7267
5.14 0.5015 0.6855 0.7556
5.16 0.6200 0.6873 0.7829
5.18 0.7524 0.6917 0.8065
5.20 0.8844 0.7005 0.8256
5.22 1.0004 0.7143 0.8402
5.24 1.0868 0.7325 0.8509
5.26 1.1364 0.7537 0.8585
5.28 1.1495 0.7760 0.8634
5.30 1.1337 0.7984 0.8662
5.32 1.1001 0.8205 0.8672
5.34 1.0601 0.8427 0.8671
5.36 1.0209 0.8661 0.8671
5.38 0.9854 0.8916 0.8683
5.40 0.9525 0.9198 0.8720
5.42 0.9202 0.9505 0.8792
5.44 0.8872 0.9831 0.8910
5.46 0.8547 1.0169 0.9079
5.48 0.8254 1.0511 0.9305
5.50 0.8024 1.0854 0.9594
5.52 0.7878 1.1195 0.9945
5.54 0.7819 1.1530 1.0349
5.56 0.7840 1.1855 1.0789
5.58 0.7926 1.2159 1.1239
5.60 0.8069 1.2434 1.1668
5.62 0.8266 1.2674 1.2046
5.64 0.8520 1.2877 1.2351
5.66 0.8830 1.3052 1.2571
5.68 0.9192 1.3209 1.2710
5.70 0.9593 1.3364 1.2784
5.72 1.0023 1.3530 1.2816
5.74 1.0482 1.3719 1.2833
5.76 1.0985 1.3938 1.2855
5.78 1.1565 1.4192 1.2902
5.80 1.2264 1.4481 1.2985
5.82 1.3110 1.4796 1.3111
5.84 1.4104 1.5125 1.3281
5.86 1.5209 1.5450 1.3494
5.88 1.6349 1.5754 1.3748
5.90 1.7425 1.6022 1.4037
5.92 1.8340 1.6245 1.4355
5.94 1.9021 1.6418 1.4695
5.96 1.9433 1.6542 1.5045
5.98 1.9583 1.6619 1.5393
6.00 1.9509 1.6656 1.5727
6.02 1.9263 1.6663 1.6039
6.04 1.8894 1.6656 1.6324
6.06 1.8442 1.6654 1.6585
6.08 1.7936 1.6676 1.6830
6.10 1.7394 1.6739 1.7068
6.12 1.6839 1.6852 1.7308
6.14 1.6299 1.7019 1.7559
6.16 1.5806 1.7235 1.7822
6.18 1.5399 1.7488 1.8093
6.20 1.5112 1.7766 1.8367
6.22 1.4976 1.8055 1.8637
6.24 1.5012 1.8345 1.8899
6.26 1.5224 1.8629 1.9152
6.28 1.5600 1.8899 1.9398
6.30 1.6108 1.9154 1.9639
6.32 1.6702 1.9392 1.9873
6.34 1.7324 1.9611 2.0094
6.36 1.7924 1.9813 2.0294
6.38 1.8470 1.9999 2.0464
6.40 1.8954 2.0169 2.0600
6.42 1.9395 2.0322 2.0705
6.44 1.9827 2.0454 2.0786
6.46 2.0278 2.0563 2.0852
6.48 2.0765 2.0650 2.0911
6.50 2.1283 2.0720 2.0970
6.52 2.1807 2.0782 2.1033
6.54 2.2309 2.0845 2.1103
6.56 2.2762 2.0918 2.1182
6.58 2.3150 2.1004 2.1273
6.60 2.3467 2.1102 2.1380
6.62 2.3715 2.1208 2.1502
6.64 2.3899 2.1317 2.1635
6.66 2.4025 2.1425 2.1771
6.68 2.4092 2.1532 2.1900
6.70 2.4102 2.1638 2.2013
6.72 2.4059 2.1744 2.2105
6.74 2.3971 2.1851 2.2174
6.76 2.3852 2.1960 2.2221
6.78 2.3717 2.2068 2.2250
6.80 2.3583 2.2173 2.2262
6.82 2.3458 2.2267 2.2258
6.84 2.3345 2.2345 2.2238
6.86 2.3237 2.2402 2.2201
6.88 2.3120 2.2435 2.2150
6.90 2.2980 2.2443 2.2093
6.92 2.2808 2.2431 2.2039
6.94 2.2606 2.2401 2.2003
6.96 2.2386 2.2361 2.1995
6.98 2.2170 2.2312 2.2024
7.00 2.1982 2.2258 2.2086
7.02 2.1843 2.2199 2.2169
7.04 2.1764 2.2133 2.2255
7.06 2.1748 2.2061 2.2321
7.08 2.1791 2.1984 2.2351
7.10 2.1881 2.1906 2.2332
7.12 2.1999 2.1834 2.2262
7.14 2.2121 2.1769 2.2149
7.16 2.2222 2.1712 2.2006
7.18 2.2278 2.1659 2.1849
7.20 2.2271 2.1605 2.1691
7.22 2.2198 2.1543 2.1540
7.24 2.2063 2.1469 2.1397
7.26 2.1885 2.1380 2.1255
7.28 2.1685 2.1275 2.1108
7.30 2.1484 2.1156 2.0945
7.32 2.1297 2.1025 2.0762
7.34 2.1133 2.0884 2.0557
7.36 2.0992 2.0738 2.0335
7.38 2.0867 2.0589 2.0106
7.40 2.0748 2.0440 1.9878
7.42 2.0622 2.0291 1.9663
7.44 2.0473 2.0141 1.9467
7.46 2.0286 1.9986 1.9294
7.48 2.0044 1.9821 1.9140
7.50 1.9735 1.9642 1.9000
7.52 1.9357 1.9449 1.8863
7.54 1.8920 1.9241 1.8721
7.56 1.8451 1.9020 1.8569
7.58 1.7986 1.8788 1.8408
7.60 1.7570 1.8550 1.8239
7.62 1.7241 1.8311 1.8071
7.64 1.7027 1.8078 1.7908
7.66 1.6933 1.7858 1.7754
7.68 1.6951 1.7657 1.7613
7.70 1.7054 1.7478 1.7485
7.72 1.7213 1.7319 1.7371
7.74 1.7396 1.7178 1.7272
7.76 1.7578 1.7051 1.7184
7.78 1.7736 1.6933 1.7106
7.80 1.7853 1.6824 1.7032
7.82 1.7907 1.6722 1.6960
7.84 1.7881 1.6626 1.6887
7.86 1.7762 1.6537 1.6813
7.88 1.7549 1.6454 1.6738
7.90 1.7252 1.6379 1.6661
7.92 1.6900 1.6312 1.6582
7.94 1.6527 1.6256 1.6499
7.96 1.6170 1.6212 1.6411
7.98 1.5858 1.6180 1.6319
8.00 1.5606 1.6159 1.6228
8.02 1.5413 1.6148 1.6144
8.04 1.5267 1.6146 1.6073
8.06 1.5148 1.6152 1.6019
8.08 1.5044 1.6165 1.5985
8.10 1.4947 1.6183 1.5970
8.12 1.4858 1.6202 1.5972
8.14 1.4785 1.6219 1.5985
8.16 1.4734 1.6228 1.6005
8.18 1.4707 1.6226 1.6029
8.20 1.4707 1.6216 1.6055
8.22 1.4728 1.6203 1.6087
8.24 1.4768 1.6196 1.6126
8.26 1.4826 1.6204 1.6175
8.28 1.4901 1.6231 1.6233
8.30 1.4992 1.6277 1.6295
```

Each is summed from zero, a row standing for 0.01 eV on either side, and the table gives the photon energy by which the area reaches each value. Areas are used since the mesh leaves spikes in the curve itself.

| Area under ε₂ from zero (eV) | Reached at rest by (eV) | At 300 K, pattern 1 (eV) | At 300 K, pattern 2 (eV) | Shift (meV) |
| --- | --- | --- | --- | --- |
| 0.01 | 4.318 | 3.646 | 3.785 | −602 ± 70 |
| 0.03 | 4.376 | 3.832 | 3.955 | −483 ± 62 |
| 0.1 | 4.489 | 4.130 | 4.232 | −308 ± 51 |
| 0.3 | 4.820 | 4.645 | 4.705 | −145 ± 30 |
| 1 | 5.760 | 5.591 | 5.604 | −162 ± 6 |
| 3 | 6.816 | 6.726 | 6.745 | −80 ± 10 |

The area in each window, in eV, shows how the motion changes the absorption there.

| Window (eV) | At rest | At 300 K |
| --- | --- | --- |
| 3.0 to 3.5 | 0.0000 | 0.0011 ± 0.0001 |
| 3.5 to 4.0 | 0.0000 | 0.0492 ± 0.0100 |
| 4.0 to 4.5 | 0.1070 | 0.1633 ± 0.0059 |
| 4.5 to 5.0 | 0.2779 | 0.2792 ± 0.0080 |
| 5.0 to 5.5 | 0.3876 | 0.3992 ± 0.0050 |
| 5.5 to 6.0 | 0.6112 | 0.6716 ± 0.0303 |
| 6.0 to 6.5 | 0.8767 | 0.9331 ± 0.0082 |
| 6.5 to 7.0 | 1.1605 | 1.0908 ± 0.0019 |
| 7.0 to 7.5 | 1.0731 | 1.0579 ± 0.0032 |
| 7.5 to 8.0 | 0.8735 | 0.8704 ± 0.0002 |

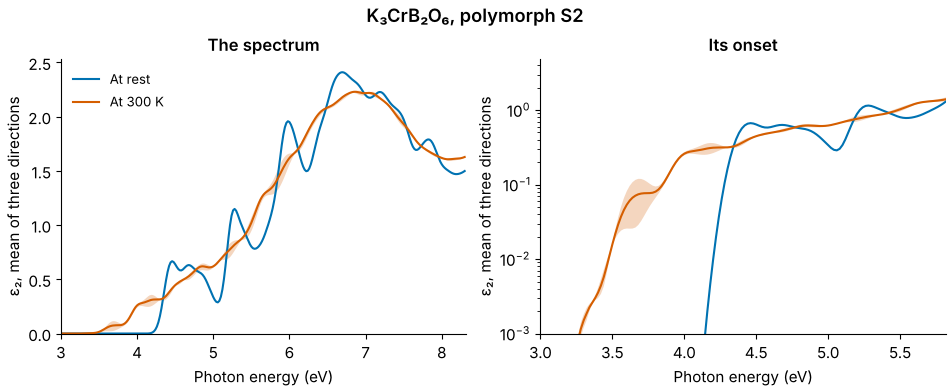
The imaginary part of the permittivity in a supercell of 72 atoms, at rest and displaced as at 300 K, on a linear and a logarithmic scale. The shading spans the two pairs of arrangements. Both curves have the same Gaussian smearing of 0.1 eV.

### Limits

The mesh's least gap at rest is 4.32 eV, against 4.33 eV at the wave vectors where the gap's shift is followed. A mesh this coarse can leave false peaks in either curve, and no finer one was tried.

The smallest areas can follow the smearing's tail and each arrangement's outermost levels, whose least gaps on the mesh are 3.52, 3.35, 3.07 and 3.35 eV. Those depend on the supercell's size, so these shifts aren't the gap's.

Electrons and holes don't interact, the gap is that of r²SCAN+rVV10+U, and spin–orbit coupling, thermal expansion and polar waves longer than the supercell are left out.

The bars are half the difference between two pairs of arrangements, and at least one in the last digit. They cover sampling alone, and two pairs can agree by chance.

The displacements are those of PET-MAD's harmonic phonons, and DFT's restoring work on them is 1.18 times the harmonic one.

### Wall time and hardware

VASP, r²SCAN+rVV10+U with spin, self-consistent density and optical spectrum of a supercell of 72 atoms: a median of 25 min of wall time each (24 to 50 over 5 runs, to the nearest minute), on 60 virtual x86-64 CPUs of shared hosts, with one rank on each or on every other one
